# The orderings of CrGaPRu3O9 on framework F3

The nominal charges in CrGaPRu3O9 are Cr +3, Ga +3, P +3, Ru +3 and O -2. This lists ways in which its elements can be arranged on one framework, each relaxed, atoms and cell together. These energies come from a learned interatomic potential, not from DFT, and are for static structures at zero pressure.

Framework F3 was taken from state S21. In its cell of 60 atoms, P, Cr, Ga and Ru share sites, which gives 93699005400 arrangements. With the shared sites taken as alike it has space group P1, and 1 symmetry operations map the cell on itself. 1167 distinct ones were relaxed. A lattice cluster expansion proposed most of them, by importance sampling, but every energy is the potential's own. In 43 the atoms left the framework as they relaxed.

The mean cell, in Å and degrees: a 8.407, b 9.126, c 9.073, α 92.1, β 72.1, γ 105.5
Its other atoms, in fractional coordinates:
O 0.448 0.645 0.937
O 0.586 0.662 0.166
O 0.592 0.449 0.403
O 0.935 0.590 0.111
O 0.750 0.272 0.135
O 0.922 0.803 0.881
O 0.068 0.144 0.121
O 0.094 0.416 0.889
O 0.211 0.467 0.146
O 0.439 0.571 0.638
O 0.421 0.303 0.875
O 0.462 0.361 0.169
O 0.776 0.229 0.838
O 0.765 0.466 0.597
O 0.712 0.512 0.905
O 0.287 0.558 0.428
O 0.258 0.735 0.835
O 0.241 0.776 0.158
O 0.429 0.152 0.402
O 0.572 0.172 0.636
O 0.569 0.948 0.869
O 0.932 0.082 0.632
O 0.759 0.764 0.659
O 0.905 0.337 0.341
O 0.081 0.683 0.627
O 0.078 0.925 0.377
O 0.253 0.969 0.597
O 0.405 0.052 0.115
O 0.437 0.854 0.338
O 0.556 0.866 0.579
O 0.774 0.734 0.355
O 0.756 0.967 0.066
O 0.752 0.043 0.371
O 0.247 0.027 0.888
O 0.148 0.256 0.399
O 0.245 0.282 0.659
The shared sites:
1 0.128 0.415 0.340
2 0.491 0.122 0.855
3 0.855 0.535 0.353
4 0.513 0.212 0.209
5 0.859 0.401 0.948
6 0.185 0.612 0.025
7 0.488 0.494 0.030
8 0.147 0.206 0.898
9 0.498 0.875 0.116
10 0.850 0.617 0.724
11 0.159 0.473 0.659
12 0.869 0.778 0.104
13 0.152 0.859 0.774
14 0.525 0.624 0.384
15 0.855 0.039 0.854
16 0.502 0.749 0.750
17 0.820 0.890 0.485
18 0.183 0.122 0.520
19 0.506 0.011 0.482
20 0.168 0.737 0.398
21 0.513 0.381 0.627
22 0.855 0.159 0.203
23 0.133 0.952 0.153
24 0.868 0.283 0.614

Each line gives the elements on the shared sites in that order, the space group before relaxing if it isn't P1, the number of arrangements that symmetry makes the same as this one, the relaxed volume in Å³/atom, and the energy in meV per atom above the lowest state of CrGaPRu3O9 that the search found. These are the 100 lowest of the 1167, in no order.

P Ru Ru Ga Ga Cr Ga Ru Ru P Ru Ru P Ru Ru Ga Cr Cr Cr Ru Ru P Ru Ru, ×1, 10.26, +11.6
P Ru Ru Ga Ru Cr Cr Ru Cr P Ru Ru P Ru Ru Ga Ga Cr Ga Ru Ru P Ru Ru, ×1, 10.27, +13.7
P Cr Ru Ga Ru Cr Ga Ru Ru P Ru Ru P Ru Ru Ga Cr Cr Ga Ru Ru P Ru Ru, ×1, 10.31, +12.2
P Cr Ru Ga Ru Cr Cr Ru Cr P Ru Ru P Ru Ru Ga Ru Ru Ga Ru Ga P Ru Ru, ×1, 10.25, +15.1
P Ru Ru Ga Ga Cr Ga Ru Cr P Ru Ru P Ru Ru Ru Cr Cr Ga Ru Ru P Ru Ru, ×1, 10.28, +14.2
P Ru Ru Ga Ga Cr Cr Ru Cr P Ru Ru P Ru Ru Ga Cr Ga Ru Ru Ru P Ru Ru, ×1, 10.28, +17.6
P Ga Ru Ga Ru Ru Ru Ru Ru P Ru Ru P Cr Ru Ga Cr Cr Ga Ru Cr P Ru Ru, ×1, 10.27, +14.3
P Ru Ru Cr Ga Ga Ga Ru Ru P Ru Ru P Cr Ru Ru Cr Cr Ga Ru Ru P Ru Ru, ×1, 10.28, +17.2
P Ga Ru Ga Ru Cr Ru Ru Cr P Ru Ru P Ru Ru Ga Cr Cr Ga Ru Ru P Ru Ru, ×1, 10.29, +17.6
P Ru Ru Ga Ru Cr Ru Ru Cr P Ru Ru P Ru Ru Ga Cr Ga Ga Ru Cr P Ru Ru, ×1, 10.29, +15.7
P Cr Ru Ga Ru Cr Ga Ru Cr P Ru Ru P Ru Ru Ga Cr Ru Ga Ru Ru P Ru Ru, ×1, 10.30, +13.4
P Cr Ru Ga Ga Cr Cr Ru Ru P Ru Ru P Ru Ru Ru Ga Cr Ga Ru Ru P Ru Ru, ×1, 10.28, +17.0
P Ru Ru Ga Cr Ga Ga Ru Cr P Ru Ru P Ru Ru Ru Cr Cr Ga Ru Ru P Ru Ru, ×1, 10.28, +13.6
P Ru Ru Ga Ru Cr Ga Ru Cr P Ru Ru P Cr Ru Ru Cr Ga Ga Ru Ru P Ru Ru, ×1, 10.29, +17.6
P Ru Ru Ga Cr Cr Ga Ru Ru P Ru Ru P Ru Ru Ru Ga Cr Ga Ru Cr P Ru Ru, ×1, 10.28, +13.6
P Ru Ru Ga Cr Cr Ga Ru Ru P Ru Ru P Ru Ru Ga Cr Cr Ga Ru Ru P Ru Ru, ×1, 10.27, +7.3
P Ru Ru Ga Ga Cr Ga Ru Cr P Ru Ru P Ru Ru Ru Cr Ru Ga Ru Cr P Ru Ru, ×1, 10.29, +18.0
P Ru Ru Ga Cr Cr Ga Ru Cr P Ru Ru P Ru Ru Ru Ga Cr Ga Ru Ru P Ru Ru, ×1, 10.29, +13.8
P Ru Ru Cr Ga Cr Ru Ru Ru P Ru Ru P Ru Ru Ga Ga Cr Ga Ru Cr P Ru Ru, ×1, 10.28, +17.3
P Ga Ru Ga Ru Ru Ga Ru Cr P Ru Ru P Ru Ru Ru Cr Cr Ga Ru Cr P Ru Ru, ×1, 10.27, +15.7
P Ru Ru Ga Cr Cr Ga Ru Ru P Ru Ru P Ru Ru Ru Cr Ga Cr Ru Ga P Ru Ru, ×1, 10.28, +17.4
P Ru Ru Ga Ru Cr Ru Ru Cr P Ru Ru P Ru Ru Ga Cr Cr Ga Ru Ga P Ru Ru, ×1, 10.29, +16.4
P Ru Ru Ga Ga Cr Ga Ru Ru P Ru Ru P Ru Ru Ru Ga Cr Cr Ru Cr P Ru Ru, ×1, 10.28, +17.2
P Ga Ru Ga Ru Cr Ru Ru Ru P Ru Ru P Ru Ru Ga Cr Cr Ga Ru Cr P Ru Ru, ×1, 10.29, +17.4
P Ru Ru Ga Ga Cr Cr Ru Ru P Ru Ru P Ru Ru Ga Cr Ga Ru Ru Cr P Ru Ru, ×1, 10.29, +17.7
P Ru Ru Ga Cr Cr Cr Ru Ru P Ru Ru P Ru Ru Ga Ru Cr Ga Ru Ga P Ru Ru, ×1, 10.29, +16.3
P Ru Ru Ga Ga Cr Ga Ru Ru P Ru Ru P Ru Ru Ru Cr Cr Ga Ru Cr P Ru Ru, ×1, 10.28, +14.1
P Cr Ru Ga Ga Cr Ga Ru Ru P Ru Ru P Ru Ru Ru Cr Ru Ga Ru Cr P Ru Ru, ×1, 10.28, +17.4
P Ga Ru Ga Cr Cr Ga Ru Ru P Ru Ru P Ru Ru Ru Ru Cr Ga Ru Cr P Ru Ru, ×1, 10.29, +16.7
P Ga Ru Ga Ru Ru Cr Ru Ru P Ru Ru P Ru Ru Ga Cr Cr Ga Ru Cr P Ru Ru, ×1, 10.25, +10.7
P Ru Ru Ga Ru Cr Ga Ru Ru P Ru Ru P Ru Ru Ga Cr Cr Ga Ru Cr P Ru Ru, ×1, 10.29, +11.1
P Cr Ru Ga Ru Cr Ru Ru Cr P Ru Ru P Ru Ru Ga Cr Ga Ga Ru Ru P Ru Ru, ×1, 10.29, +16.3
P Ru Ru Ga Ga Cr Cr Ru Ru P Ru Ru P Ru Ru Ga Cr Ru Ga Ru Cr P Ru Ru, ×1, 10.27, +14.3
P Ga Ru Ga Cr Cr Ru Ru Ru P Ru Ru P Ru Ru Ga Cr Cr Ga Ru Ru P Ru Ru, ×1, 10.29, +14.4
P Cr Ru Ga Cr Cr Ga Ru Ru P Ru Ru P Ru Ru Ru Ga Cr Ga Ru Ru P Ru Ru, ×1, 10.28, +13.8
P Ru Ru Ga Ga Cr Cr Ru Ru P Ru Ru P Ru Ru Ru Ga Cr Ga Ru Cr P Ru Ru, ×1, 10.28, +17.3
P Ru Ru Ga Ru Cr Ga Ru Cr P Ru Ru P Ru Ru Ga Cr Ru Ga Ru Cr P Ru Ru, ×1, 10.28, +13.7
P Ru Ru Ga Ru Cr Ga Ru Cr P Ru Ru P Ru Ru Ga Cr Cr Ga Ru Ru P Ru Ru, ×1, 10.29, +11.3
P Ru Ru Ga Ru Cr Ga Ru Ru P Ru Ru P Ru Ru Cr Cr Cr Ga Ru Ga P Ru Ru, ×1, 10.30, +16.7
P Ru Ru Ga Ga Cr Cr Ru Ru P Ru Ru P Ru Ru Ga Cr Cr Ga Ru Ru P Ru Ru, ×1, 10.27, +11.1
P Ru Ru Ga Cr Cr Ru Ru Ga P Ru Ru P Ru Ru Ga Cr Cr Ga Ru Ru P Ru Ru, ×1, 10.29, +14.4
P Cr Ru Ga Ga Cr Ga Ru Ru P Ru Ru P Ru Ru Ru Ga Cr Cr Ru Ru P Ru Ru, ×1, 10.28, +17.2
P Ru Ru Ga Ga Ga Cr Ru Ru P Ru Ru P Ru Ru Ga Cr Ru Cr Ru Cr P Ru Ru, ×1, 10.27, +16.6
P Ru Ru Ga Ga Cr Ru Ru Ru P Ru Ru P Ru Ru Ga Cr Ga Cr Ru Cr P Ru Ru, ×1, 10.28, +17.5
P Ru Ru Cr Ga Cr Ga Ru Ru P Ru Ru P Ru Ru Ru Cr Ga Ga Ru Cr P Ru Ru, ×1, 10.28, +17.4
P Cr Ru Ga Ru Ru Ga Ru Cr P Ru Ru P Ru Ru Ru Cr Ga Ga Ru Cr P Ru Ru, ×1, 10.27, +14.3
P Ru Ru Ga Cr Cr Ru Ru Cr P Ru Ru P Ru Ru Ga Cr Ga Ga Ru Ru P Ru Ru, ×1, 10.28, +14.3
P Ru Ru Ga Ga Ga Cr Ru Ru P Ru Ru P Ru Ru Ru Cr Cr Ga Ru Cr P Ru Ru, ×1, 10.28, +16.0
P Ru Ru Ga Ga Cr Cr Ru Cr P Ru Ru P Ru Ru Ru Ga Cr Ga Ru Ru P Ru Ru, ×1, 10.28, +17.4
P Cr Ru Ga Ga Cr Ga Ru Ru P Ru Ru P Ru Ru Ru Cr Cr Ga Ru Ru P Ru Ru, ×1, 10.28, +13.9
P Cr Ru Cr Cr Ga Ga Ru Ru P Ru Ru P Ru Ru Ru Ga Cr Ga Ru Ru P Ru Ru, ×1, 10.28, +17.5
P Cr Ru Ga Ga Cr Ru Ru Ru P Ru Ru P Ru Ru Ga Cr Cr Ga Ru Ru P Ru Ru, ×1, 10.29, +13.8
P Ru Ru Ga Cr Cr Ga Ru Ru P Ru Ru P Ru Ru Ru Cr Cr Ga Ru Ga P Ru Ru, ×1, 10.28, +14.3
P Ru Ru Ga Ga Cr Ru Ru Ru P Ru Ru P Cr Ru Ga Cr Ga Cr Ru Ru P Ru Ru, ×1, 10.28, +17.6
P Ru Ru Cr Ru Ga Ga Ru Cr P Ru Ru P Ru Ru Ga Cr Ru Ga Ru Cr P Ru Ru, ×1, 10.28, +17.2
P Ru Ru Ga Ga Cr Ga Ru Ru P Ru Ru P Ru Ru Cr Cr Ru Ga Ru Cr P Ru Ru, ×1, 10.27, +14.7
P Cr Ru Ga Ru Cr Ga Ru Ru P Ru Ru P Ru Ru Ru Cr Ga Ga Ru Cr P Ru Ru, ×1, 10.30, +17.9
P Ru Ru Ga Ru Cr Ga Ru Cr P Ru Ru P Ru Ru Ga Ru Cr Ga Ru Cr P Ru Ru, ×1, 10.29, +16.3
P Ru Ru Ga Ga Cr Ga Ru Ru P Ru Ru P Ru Ru Ru Cr Ga Cr Ru Cr P Ru Ru, ×1, 10.28, +16.9
P Cr Ru Ga Ga Ru Ga Ru Cr P Ru Ru P Ru Ru Ru Cr Cr Ga Ru Ru P Ru Ru, ×1, 10.29, +17.2
P Ru Ru Ga Cr Cr Ga Ru Cr P Ru Ru P Ru Ru Ru Cr Ga Ga Ru Ru P Ru Ru, ×1, 10.28, +14.2
P Cr Ru Ga Ru Ru Ru Ru Ga P Ru Ru P Ru Ru Ga Cr Cr Ga Ru Cr P Ru Ru, ×1, 10.28, +14.6
P Ru Ru Ga Cr Cr Ga Ru Ga P Ru Ru P Ru Ru Ru Cr Cr Ga Ru Ru P Ru Ru, ×1, 10.29, +14.2
P Ga Ru Ga Ru Cr Cr Ru Ru P Ru Ru P Ru Ru Ga Cr Cr Ga Ru Ru P Ru Ru, ×1, 10.27, +13.8
P Cr Ru Ga Ga Cr Ga Ru Ru P Ru Ru P Ru Ru Ga Cr Ru Ru Ru Cr P Ru Ru, ×1, 10.29, +16.1
P Cr Ru Ga Cr Ga Ga Ru Ru P Ru Ru P Ru Ru Ru Ru Cr Ga Ru Cr P Ru Ru, ×1, 10.29, +15.3
P Cr Ru Ga Ga Ga Ru Ru Ru P Ru Ru P Ru Ru Ru Cr Cr Ga Ru Cr P Ru Ru, ×1, 10.30, +17.3
P Ga Ru Ga Cr Cr Ga Ru Ru P Ru Ru P Ru Ru Ru Cr Cr Ga Ru Ru P Ru Ru, ×1, 10.28, +14.3
P Ru Ru Ga Cr Cr Ga Ru Ru P Ru Ru P Ru Ru Ru Cr Ga Ga Ru Cr P Ru Ru, ×1, 10.28, +13.9
P Cr Ru Ga Ga Ru Ga Ru Ru P Ru Ru P Ru Ru Ru Cr Cr Ga Ru Cr P Ru Ru, ×1, 10.29, +16.6
P Ru Ru Ga Ru Cr Cr Ru Ru P Ru Ru P Ru Ru Ga Cr Cr Ga Ru Ga P Ru Ru, ×1, 10.27, +13.5
P Ru Ru Ru Ga Cr Ga Ru Ru P Ru Ru P Ru Ru Ga Cr Cr Ga Ru Cr P Ru Ru, ×1, 10.29, +13.8
P Ru Ru Ga Ga Ru Cr Ru Ru P Ru Ru P Ru Ru Ga Cr Cr Ga Ru Cr P Ru Ru, ×1, 10.27, +14.0
P Ru Ru Ga Ga Cr Ga Ru Ru P Ru Ru P Ru Ru Cr Cr Cr Ga Ru Ru P Ru Ru, ×1, 10.26, +11.4
P Ru Ru Ga Ru Cr Ga Ru Ru P Ru Ru P Cr Ru Ga Cr Cr Ga Ru Ru P Ru Ru, ×1, 10.27, +10.0
P Ru Ru Ga Ru Ru Ga Ru Cr P Ru Ru P Ru Ru Ga Cr Cr Ga Ru Cr P Ru Ru, ×1, 10.24, +5.9
P Cr Ru Ga Ru Ga Ru Ru Cr P Ru Ru P Ru Ru Ga Cr Cr Ga Ru Ru P Ru Ru, ×1, 10.30, +17.0
P Ru Ru Ga Cr Cr Ga Ru Ru P Ru Ru P Ru Ru Ga Ru Cr Ga Ru Cr P Ru Ru, ×1, 10.27, +10.0
P Ru Ru Ga Ga Cr Ga Ru Ru P Ru Ru P Cr Ru Ru Ga Cr Cr Ru Ru P Ru Ru, ×1, 10.28, +17.1
P Ru Ru Ga Ga Cr Ru Ru Ru P Ru Ru P Ru Ru Ga Cr Cr Ga Ru Cr P Ru Ru, ×1, 10.28, +14.0
P Ru Ru Ga Ga Cr Cr Ru Cr P Ru Ru P Ru Ru Ru Cr Ga Ga Ru Ru P Ru Ru, ×1, 10.28, +17.3
P Ru Ru Ga Ga Cr Ga Ru Ru P Ru Ru P Cr Ru Ru Cr Cr Ga Ru Ru P Ru Ru, ×1, 10.28, +14.2
P Ga Ru Ga Ga Cr Ru Ru Ru P Ru Ru P Ru Ru Cr Cr Cr Ga Ru Ru P Ru Ru, ×1, 10.29, +17.5
P Cr Ru Ga Ga Cr Ga Ru Ru P Ru Ru P Ru Ru Ru Cr Ga Cr Ru Ru P Ru Ru, ×1, 10.28, +17.1
P Cr Ru Ga Ru Cr Ga Ru Cr P Ru Ru P Ru Ru Ga Ru Cr Ga Ru Ru P Ru Ru, ×1, 10.29, +14.7
P Ru Ru Ga Ga Cr Ga Ru Cr P Ru Ru P Ru Ru Ga Cr Cr Ru Ru Ru P Ru Ru, ×1, 10.28, +14.3
P Cr Ru Ga Ru Ru Ga Ru Ru P Ru Ru P Ru Ru Ga Cr Cr Ga Ru Cr P Ru Ru, ×1, 10.24, +5.8
P Ru Ru Ga Ru Cr Ga Ru Cr P Ru Ru P Ru Ru Ga Cr Ga Cr Ru Ru P Ru Ru, ×1, 10.29, +15.2
P Ru Ru Ga Ga Cr Ga Ru Ru P Ru Ru P Ru Ru Ga Cr Cr Ru Ru Cr P Ru Ru, ×1, 10.28, +14.4
P Ru Ru Ga Cr Cr Ru Ru Ru P Ru Ru P Ru Ru Ga Ga Cr Ga Ru Cr P Ru Ru, ×1, 10.28, +14.3
P Ru Ru Ga Cr Cr Ga Ru Cr P Ru Ru P Ru Ru Ga Ru Cr Ga Ru Ru P Ru Ru, ×1, 10.27, +9.9
P Ru Ru Ga Ga Cr Ru Ru Cr P Ru Ru P Ru Ru Ga Cr Cr Ga Ru Ru P Ru Ru, ×1, 10.29, +13.9
P Ru Ru Ga Ru Cr Ga Ru Cr P Ru Ru P Ru Ru Ru Cr Ga Ga Ru Cr P Ru Ru, ×1, 10.29, +17.4
P Ga Ru Ga Ru Ru Ga Ru Cr P Ru Ru P Ru Ru Ga Cr Cr Ru Ru Cr P Ru Ru, ×1, 10.27, +16.3
P Ru Ru Ga Ga Cr Ga Ru Ru P Ru Ru P Cr Ru Ru Cr Ru Ga Ru Cr P Ru Ru, ×1, 10.29, +17.9
P Cr Ru Ga Ru Ru Ga Ru Cr P Ru Ru P Ru Ru Ga Cr Cr Ga Ru Ru P Ru Ru, ×1, 10.24, +6.2
P Ru Ru Cr Ga Cr Ga Ru Ru P Ru Ru P Ru Ru Ga Cr Cr Ga Ru Ru P Ru Ru, ×1, 10.27, +11.0
P Ru Ru Ga Ga Cr Ga Ru Cr P Ru Ru P Ru Ru Ru Ru Cr Ga Ru Cr P Ru Ru, ×1, 10.29, +16.4
P Ru Ru Ga Ga Cr Ga Ru Cr P Ru Ru P Ru Ru Ga Ru Ru Cr Ru Cr P Ru Ru, ×1, 10.24, +10.4
P Ga Ru Ga Ru Ru Cr Ru Ru P Ru Ru P Ru Ru Ga Cr Ga Cr Ru Cr P Ru Ru, ×1, 10.25, +15.6

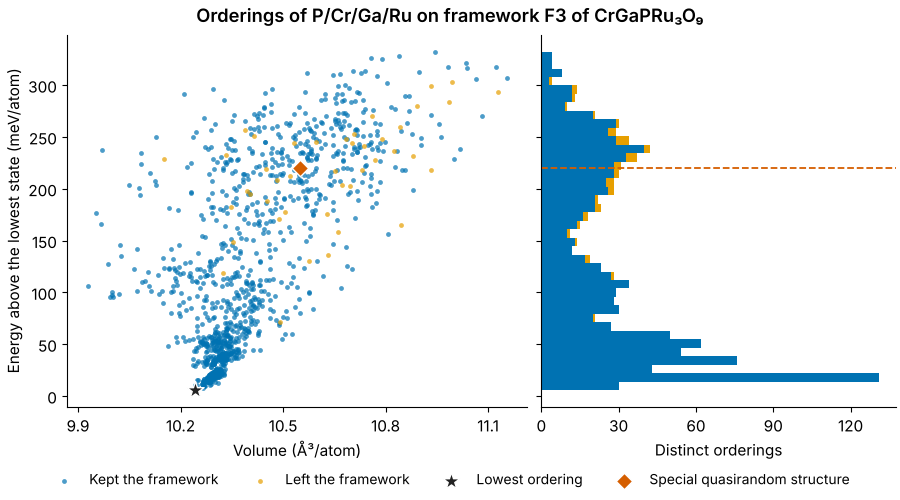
A sample of 1,167 orderings of P/Cr/Ga/Ru in the 60-atom cell of framework F3, weighted towards low energies, lies from +5.8 to +332.3 meV/atom once relaxed. The special quasirandom structure lies at +219.7. In 43 the atoms left the framework.
